# The statistical mechanics of Er3Bi8Sb

Er3Bi8Sb is treated as an alloy, with no charges. This works out the orderings within each of its polymorphs, which polymorph is lowest at each temperature, and whether it would split into other compounds. These energies come from a learned interatomic potential, not from DFT, and are for static structures at zero pressure. Heights are in meV per atom above the lowest state that the search found. A structure is given by its space group, its conventional cell in Å and degrees, and one atom of each site, with its Wyckoff position and fractional coordinates. Wave vectors and meshes refer to the primitive cell that was calculated, which isn't always the one printed. An atom's neighbours are those within 1.2 times the distance of its nearest, with each distance scaled by the two atoms' covalent radii, and any within the sum of those radii.

## Exchanges

The energy in eV to exchange two atoms and relax, from the cheapest to the dearest exchange tried:
In S1, in a cell of 48 atoms: Sb with Er, 3.96 to 5.12; Sb with Bi, 0.11 to 0.59; Er with Bi, 1.12 to 3.66.
In S4, in a cell of 48 atoms: Sb with Er, 3.40 to 4.87; Sb with Bi, 0.05 to 0.47; Er with Bi, 1.18 to 3.20.
In S14, in a cell of 48 atoms: Sb with Er, 3.35 to 4.55; Sb with Bi, 0.39 to 0.67; Er with Bi, 1.29 to 3.84.

## Framework F1

Framework F1 was taken from state S1. In its cell of 48 atoms, Sb and Bi share sites, which gives 58905 arrangements. With the shared sites taken as alike it has space group C2/m, and 4 symmetry operations map the cell on itself. 2125 distinct ones were relaxed. A lattice cluster expansion proposed most of them, by importance sampling, but every energy is the potential's own.

The lowest ordering of F1:
Cm; a 33.181, b 4.261, c 10.308, α 90.0, β 97.1, γ 90.0
Er 2a 0.533 0.000 0.978
Er 2a 0.915 0.500 0.728
Er 2a 0.893 0.000 0.199
Er 2a 0.789 0.000 0.368
Er 2a 0.811 0.500 0.897
Er 2a 0.671 0.000 0.118
Bi 2a 0.886 0.000 0.502
Bi 2a 0.943 0.500 0.047
Bi 2a 0.530 0.000 0.627
Bi 2a 0.618 0.000 0.803
Bi 2a 0.501 0.500 0.207
Bi 2a 0.986 0.000 0.792
Bi 2a 0.946 0.500 0.411
Bi 2a 0.586 0.000 0.295
Bi 2a 0.602 0.500 0.549
Bi 2a 0.674 0.000 0.469
Bi 2a 0.758 0.000 0.684
Bi 2a 0.718 0.500 0.304
Bi 2a 0.703 0.500 0.888
Bi 2a 0.602 0.500 0.049
Bi 2a 0.761 0.000 0.048
Bi 2a 0.818 0.500 0.594
Sb 2a 0.876 0.000 0.891
Sb 2a 0.827 0.500 0.205
Er has 10 or 12 neighbours at 3.05–4.26 Å (uncounted ones from 4.06); Bi has 4 to 9 neighbours at 3.14–4.06 Å (uncounted ones from 3.33, among them Sb); Sb has 5 neighbours at 3.05–3.16 Å.
Volume 30.13 Å³/atom. Energy 0.0 meV/atom.

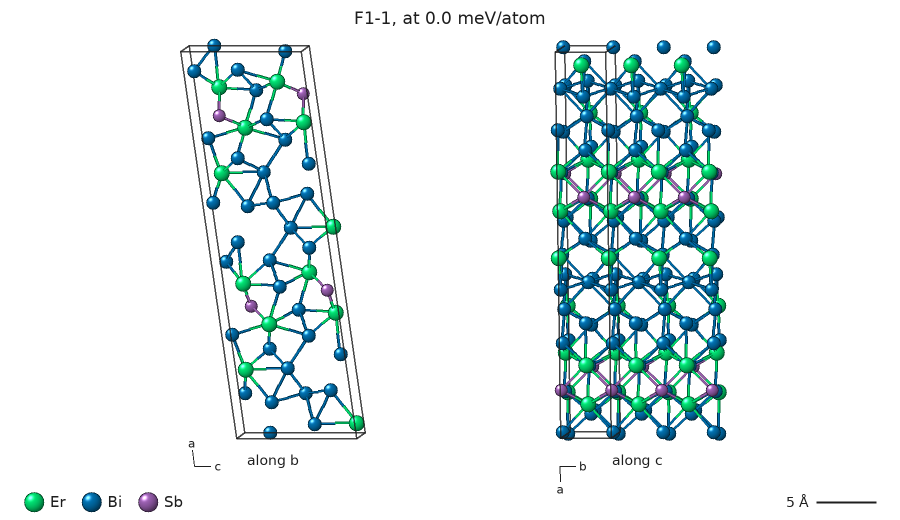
F1-1, at 0.0 meV/atom, seen along b (left) and along c (right), with its conventional cell outlined.

The special quasirandom structure of F1, relaxed:
P1; a 8.516, b 11.161, c 16.738, α 80.4, β 82.7, γ 67.6
Er 0.785 0.984 0.929
Er 0.845 0.719 0.164
Er 0.348 0.201 0.206
Er 0.211 0.367 0.425
Er 0.710 0.888 0.386
Er 0.273 0.118 0.660
Er 0.265 0.987 0.932
Er 0.354 0.719 0.165
Er 0.847 0.205 0.204
Er 0.711 0.368 0.422
Er 0.210 0.887 0.386
Er 0.784 0.108 0.662
Bi 0.193 0.499 0.227
Bi 0.202 0.041 0.115
Bi 0.949 0.626 0.939
Bi 0.102 0.787 0.024
Bi 0.996 0.884 0.248
Bi 0.014 0.412 0.106
Bi 0.125 0.301 0.832
Bi 0.765 0.598 0.777
Bi 0.107 0.462 0.654
Bi 0.064 0.202 0.342
Bi 0.042 0.675 0.483
Bi 0.954 0.301 0.565
Bi 0.659 0.886 0.597
Bi 0.358 0.044 0.481
Bi 0.864 0.590 0.360
Bi 0.700 0.041 0.114
Bi 0.455 0.624 0.939
Bi 0.394 0.819 0.768
Bi 0.395 0.210 0.998
Bi 0.595 0.796 0.022
Bi 0.496 0.884 0.250
Bi 0.520 0.413 0.106
Bi 0.657 0.302 0.835
Bi 0.254 0.586 0.783
Bi 0.604 0.461 0.657
Bi 0.564 0.202 0.341
Bi 0.542 0.674 0.484
Bi 0.463 0.299 0.566
Bi 0.158 0.885 0.596
Bi 0.513 0.070 0.799
Bi 0.858 0.045 0.480
Bi 0.367 0.590 0.360
Sb 0.901 0.820 0.772
Sb 0.904 0.189 0.006
Sb 0.017 0.072 0.797
Sb 0.694 0.499 0.227
Er has 9 to 11 neighbours at 3.06–4.21 Å (uncounted ones from 3.97); Bi has 4 to 8 neighbours at 3.08–4.14 Å (uncounted ones from 3.28); Sb has 5 or 6 neighbours at 3.06–3.34 Å (uncounted ones from 3.24, among them Sb).
Volume 30.13 Å³/atom. Energy +24.4 meV/atom.

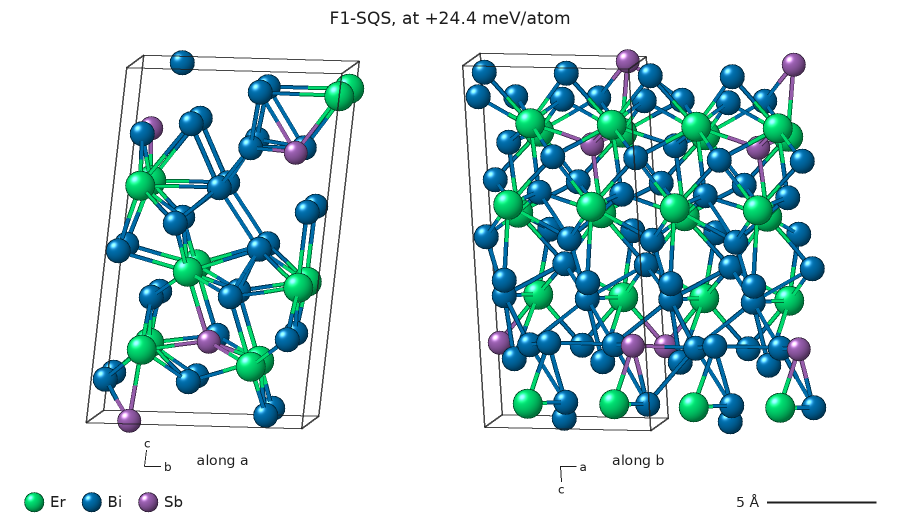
F1-SQS, at +24.4 meV/atom, seen along a (left) and along b (right), with its conventional cell outlined.

## Framework F2

Framework F2 was taken from state S4. In its cell of 48 atoms, Sb and Bi share sites, which gives 58905 arrangements. With the shared sites taken as alike it has space group Cm, and 2 symmetry operations map the cell on itself. 1190 distinct ones were relaxed. A lattice cluster expansion proposed most of them, by importance sampling, but every energy is the potential's own.

The lowest ordering of F2:
Cm; a 33.391, b 4.234, c 10.334, α 90.0, β 98.0, γ 90.0
Er 2a 0.035 0.500 0.542
Er 2a 0.419 0.000 0.725
Er 2a 0.393 0.500 0.208
Er 2a 0.289 0.500 0.377
Er 2a 0.314 0.000 0.909
Er 2a 0.171 0.500 0.113
Bi 2a 0.029 0.500 0.898
Bi 2a 0.383 0.500 0.509
Bi 2a 0.443 0.000 0.047
Bi 2a 0.115 0.500 0.809
Bi 2a 0.002 0.000 0.281
Bi 2a 0.489 0.500 0.697
Bi 2a 0.445 0.000 0.407
Bi 2a 0.093 0.500 0.303
Bi 2a 0.110 0.000 0.580
Bi 2a 0.180 0.500 0.474
Bi 2a 0.261 0.500 0.700
Bi 2a 0.218 0.000 0.305
Bi 2a 0.205 0.000 0.896
Bi 2a 0.096 0.000 0.075
Bi 2a 0.263 0.500 0.057
Bi 2a 0.320 0.000 0.606
Sb 2a 0.382 0.500 0.898
Sb 2a 0.328 0.000 0.215
Er has 10 or 12 neighbours at 3.05–4.23 Å (uncounted ones from 3.85); Bi has 4 to 8 neighbours at 3.12–3.90 Å (uncounted ones from 3.30); Sb has 5 or 7 neighbours at 3.05–3.18 Å.
Volume 30.14 Å³/atom. Energy +10.8 meV/atom.

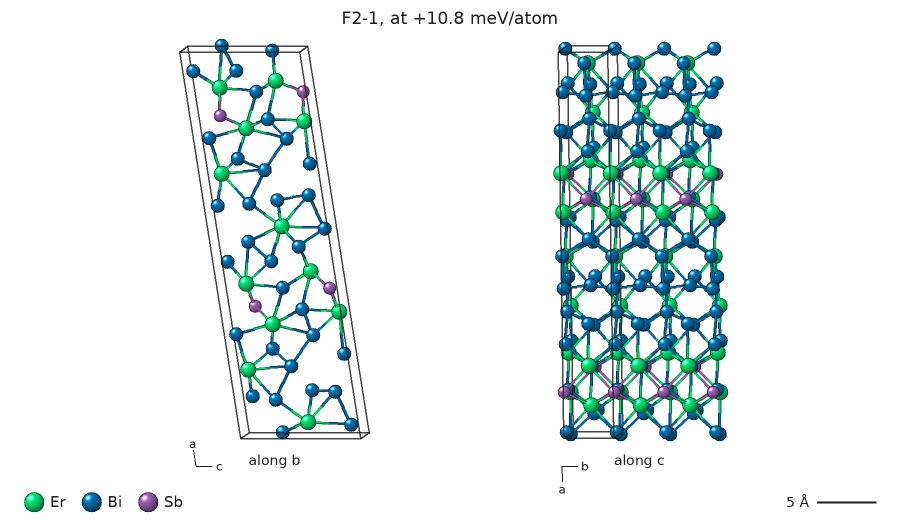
F2-1, at +10.8 meV/atom, seen along b (left) and along c (right), with its conventional cell outlined.

The special quasirandom structure of F2, relaxed:
P1; a 8.495, b 11.131, c 16.845, α 95.0, β 97.2, γ 112.4
Er 0.546 0.554 0.076
Er 0.571 0.721 0.840
Er 0.548 0.208 0.791
Er 0.574 0.376 0.576
Er 0.600 0.897 0.618
Er 0.392 0.112 0.338
Er 0.044 0.548 0.076
Er 0.070 0.720 0.841
Er 0.056 0.208 0.790
Er 0.092 0.380 0.577
Er 0.110 0.902 0.618
Er 0.884 0.100 0.336
Bi 0.716 0.903 0.057
Bi 0.691 0.506 0.766
Bi 0.244 0.045 0.888
Bi 0.145 0.290 0.008
Bi 0.846 0.698 0.980
Bi 0.887 0.891 0.760
Bi 0.428 0.409 0.895
Bi 0.451 0.308 0.185
Bi 0.358 0.594 0.227
Bi 0.577 0.471 0.361
Bi 0.723 0.691 0.524
Bi 0.254 0.300 0.432
Bi 0.547 0.891 0.407
Bi 0.088 0.082 0.187
Bi 0.408 0.054 0.521
Bi 0.217 0.905 0.055
Bi 0.198 0.507 0.766
Bi 0.747 0.047 0.887
Bi 0.216 0.817 0.227
Bi 0.650 0.290 0.008
Bi 0.344 0.699 0.980
Bi 0.387 0.892 0.762
Bi 0.928 0.409 0.891
Bi 0.955 0.313 0.193
Bi 0.851 0.594 0.227
Bi 0.085 0.486 0.369
Bi 0.772 0.215 0.658
Bi 0.764 0.302 0.435
Bi 0.048 0.890 0.408
Bi 0.589 0.082 0.187
Bi 0.907 0.054 0.523
Bi 0.960 0.601 0.643
Sb 0.713 0.813 0.224
Sb 0.270 0.210 0.657
Sb 0.464 0.602 0.643
Sb 0.232 0.688 0.534
Er has 9 to 12 neighbours at 3.05–4.26 Å (uncounted ones from 3.83); Bi has 4 to 8 neighbours at 3.06–3.93 Å (uncounted ones from 3.33); Sb has 5 to 8 neighbours at 3.01–3.36 Å (uncounted ones from 3.33).
Volume 30.10 Å³/atom. Energy +28.9 meV/atom.

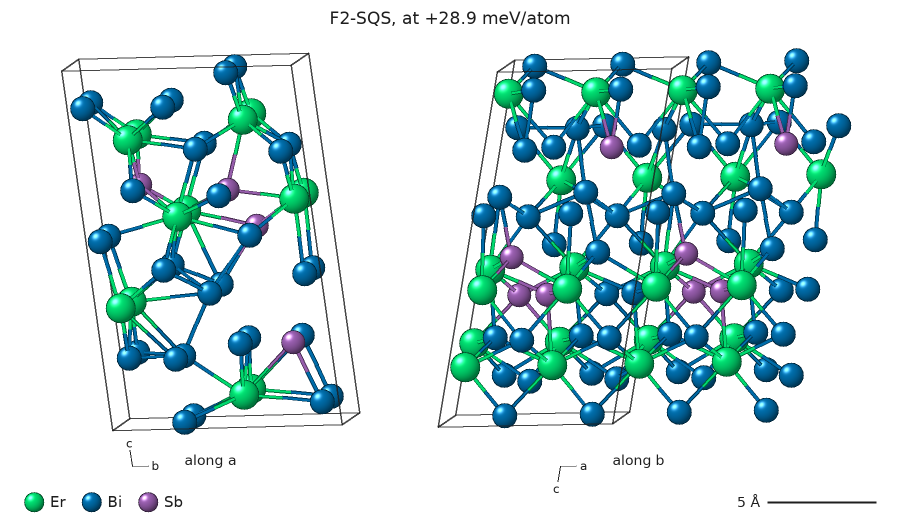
F2-SQS, at +28.9 meV/atom, seen along a (left) and along b (right), with its conventional cell outlined.

## Framework F3

Framework F3 was taken from state S14. In its cell of 48 atoms, Sb and Bi share sites, which gives 58905 arrangements. With the shared sites taken as alike it has space group Pm, and 4 symmetry operations map the cell on itself. 1085 distinct ones were relaxed. A lattice cluster expansion proposed most of them, by importance sampling, but every energy is the potential's own.

At 300 K, kT = 0.02585 eV. For F3, the 10 largest terms g exp(−ΔE/kT), with ΔE in eV for the cell of 48 atoms above its lowest ordering, and g the number of arrangements that an ordering stands for:
1 × exp(−0.0000/0.02585) = 1
2 × exp(−0.0542/0.02585) = 0.2458
2 × exp(−0.0593/0.02585) = 0.2019
2 × exp(−0.0779/0.02585) = 0.09824
2 × exp(−0.0782/0.02585) = 0.09697
4 × exp(−0.0972/0.02585) = 0.09297
4 × exp(−0.1083/0.02585) = 0.06066
4 × exp(−0.1205/0.02585) = 0.03778
4 × exp(−0.1212/0.02585) = 0.03674
2 × exp(−0.1102/0.02585) = 0.02816
The other 1075 orderings add 0.2223.
Z = 2.122, so F = −kT ln Z = -0.0194 eV for the cell, or -0.41 meV/atom. The mean ΔE is 0.0487 eV, so S = ln Z + ⟨ΔE⟩/kT = 0.752 + 1.882 = 2.634 k for the cell, against ln 58905 = 10.984 k for a random arrangement.

At 900 K, kT = 0.07756 eV. For F3, the 10 largest terms g exp(−ΔE/kT), with ΔE in eV for the cell of 48 atoms above its lowest ordering, and g the number of arrangements that an ordering stands for:
4 × exp(−0.0972/0.07756) = 1.142
1 × exp(−0.0000/0.07756) = 1
2 × exp(−0.0542/0.07756) = 0.9944
4 × exp(−0.1083/0.07756) = 0.9901
2 × exp(−0.0593/0.07756) = 0.9313
4 × exp(−0.1205/0.07756) = 0.8455
4 × exp(−0.1212/0.07756) = 0.8377
2 × exp(−0.0779/0.07756) = 0.7325
2 × exp(−0.0782/0.07756) = 0.7293
4 × exp(−0.1432/0.07756) = 0.631
The other 1075 orderings add 38.73.
Z = 47.56, so F = −kT ln Z = -0.2995 eV for the cell, or -6.24 meV/atom. The mean ΔE is 0.2484 eV, so S = ln Z + ⟨ΔE⟩/kT = 3.862 + 3.203 = 7.065 k for the cell, against ln 58905 = 10.984 k for a random arrangement.

For F3 against temperature: the mean energy and the free energy of the arrangements (meV/atom above the lowest state, without vibrations), their entropy and heat capacity (k per atom), the lowest ordering's share, and the Warren–Cowley parameters of nearest shared sites (Sb-Bi), which are negative where unlike neighbours are commoner than by chance. Where the atoms' sizes differ much, that shell can miss the longer bonds, and since the parameters are normalised by the overall composition they can then pass their usual bounds. An ordering's symmetry copies count as arrangements here. A random arrangement's entropy is 0.229 k per atom.
100 K: E +12.1, F +12.1, S 0.001, C 0.006, lowest 99%, α 0.42
200 K: E +12.3, F +12.0, S 0.021, C 0.064, lowest 81%, α 0.41
300 K: E +13.1, F +11.7, S 0.055, C 0.096, lowest 47%, α 0.38
450 K: E +14.3, F +10.7, S 0.094, C 0.092, lowest 18%, α 0.34; 5.5% rests on samples worth 24 independent ones
600 K: E +15.4, F +9.3, S 0.118, C 0.080, lowest 7.7%, α 0.32; 14% rests on samples worth 48 independent ones
750 K: E +16.4, F +7.6, S 0.135, C 0.070, lowest 3.8%, α 0.30; 24% rests on samples worth 78 independent ones
900 K: E +17.2, F +5.8, S 0.147, C 0.063, lowest 2.1%, α 0.28; 32% rests on samples worth 108 independent ones
1050 K: E +18.0, F +3.8, S 0.157, C 0.060, lowest 1.3%, α 0.26; 40% rests on samples worth 136 independent ones
1200 K: E +18.8, F +1.8, S 0.164, C 0.057, lowest 0.8%, α 0.24; 46% rests on samples worth 161 independent ones
1500 K: E +20.2, F -2.6, S 0.177, C 0.055, lowest 0.4%, α 0.21; 57% rests on samples worth 202 independent ones
1800 K: E +21.6, F -7.4, S 0.187, C 0.053, lowest 0.2%, α 0.19; 65% rests on samples worth 232 independent ones

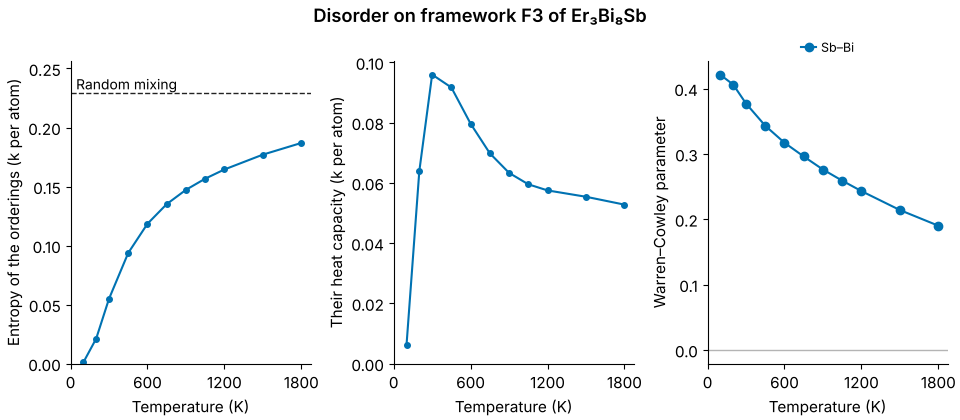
The orderings of framework F3 in equilibrium, without vibrations. Their entropy is 0.055 k per atom at 300 K and 0.147 at 900 K, against 0.229 for random mixing. A negative Warren–Cowley parameter means that unlike neighbours are commoner than by chance.

The lowest ordering of F3:
P1; a 4.230, b 10.317, c 16.511, α 90.6, β 90.0, γ 90.0
Er 0.000 0.451 0.374
Er 0.000 0.237 0.134
Er 0.500 0.713 0.082
Er 0.499 0.940 0.872
Er 0.999 0.450 0.924
Er 0.500 0.162 0.646
Bi 0.001 0.078 0.337
Bi 0.000 0.894 0.186
Bi 0.000 0.230 0.510
Bi 0.500 0.682 0.310
Bi 0.500 0.281 0.276
Bi 0.500 0.021 0.070
Bi 0.000 0.547 0.189
Bi 0.500 0.963 0.482
Bi 0.500 0.469 0.530
Bi 0.999 0.983 0.731
Bi 0.999 0.142 0.944
Bi 0.499 0.628 0.821
Bi 0.498 0.794 0.643
Bi 0.499 0.271 0.822
Bi 0.999 0.425 0.708
Bi 0.000 0.719 0.487
Sb 0.499 0.415 0.055
Sb 0.999 0.753 0.946
Er has 9 to 13 neighbours at 3.05–4.23 Å (uncounted ones from 3.80); Bi has 5 to 9 neighbours at 3.11–4.06 Å (uncounted ones from 3.33); Sb has 5 or 7 neighbours at 3.05–3.21 Å.
Volume 30.02 Å³/atom. Energy +12.1 meV/atom.

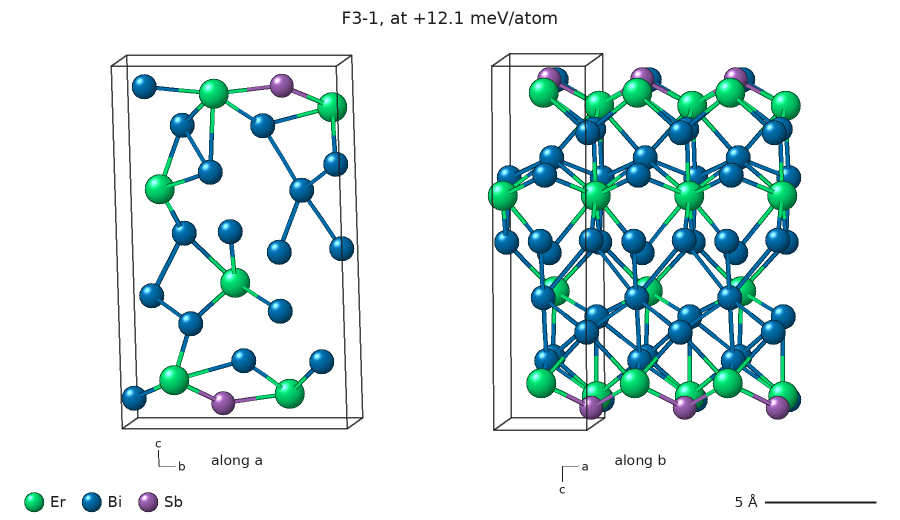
F3-1, at +12.1 meV/atom, seen along a (left) and along b (right), with its conventional cell outlined.

The special quasirandom structure of F3, relaxed:
P1; a 8.481, b 11.136, c 17.051, α 85.2, β 75.6, γ 67.7
Er 0.908 0.547 0.625
Er 0.688 0.769 0.863
Er 0.661 0.280 0.905
Er 0.658 0.055 0.128
Er 0.187 0.549 0.081
Er 0.649 0.841 0.357
Er 0.420 0.545 0.625
Er 0.177 0.773 0.864
Er 0.152 0.281 0.907
Er 0.157 0.056 0.130
Er 0.682 0.549 0.082
Er 0.153 0.841 0.357
Bi 0.191 0.938 0.671
Bi 0.484 0.587 0.945
Bi 0.870 0.770 0.490
Bi 0.522 0.726 0.723
Bi 0.298 0.976 0.933
Bi 0.868 0.457 0.809
Bi 0.971 0.042 0.520
Bi 0.747 0.533 0.468
Bi 0.854 0.017 0.271
Bi 0.042 0.856 0.055
Bi 0.978 0.367 0.179
Bi 0.797 0.727 0.181
Bi 0.965 0.211 0.357
Bi 0.066 0.578 0.294
Bi 0.355 0.243 0.048
Bi 0.712 0.922 0.660
Bi 0.983 0.586 0.948
Bi 0.547 0.099 0.814
Bi 0.364 0.775 0.495
Bi 0.246 0.318 0.690
Bi 0.032 0.719 0.721
Bi 0.365 0.457 0.810
Bi 0.604 0.280 0.510
Bi 0.250 0.533 0.470
Bi 0.356 0.019 0.271
Bi 0.547 0.854 0.056
Bi 0.475 0.365 0.183
Bi 0.560 0.581 0.295
Bi 0.106 0.283 0.508
Bi 0.468 0.037 0.520
Bi 0.294 0.730 0.181
Bi 0.852 0.243 0.050
Sb 0.037 0.092 0.825
Sb 0.734 0.334 0.696
Sb 0.476 0.189 0.361
Sb 0.792 0.977 0.934
Er has 9 to 11 neighbours at 3.10–4.25 Å (uncounted ones from 3.81); Bi has 5 to 9 neighbours at 2.99–4.11 Å (uncounted ones from 3.35); Sb has 5 to 8 neighbours at 2.99–4.07 Å (uncounted ones from 3.76).
Volume 30.05 Å³/atom. Energy +43.6 meV/atom.

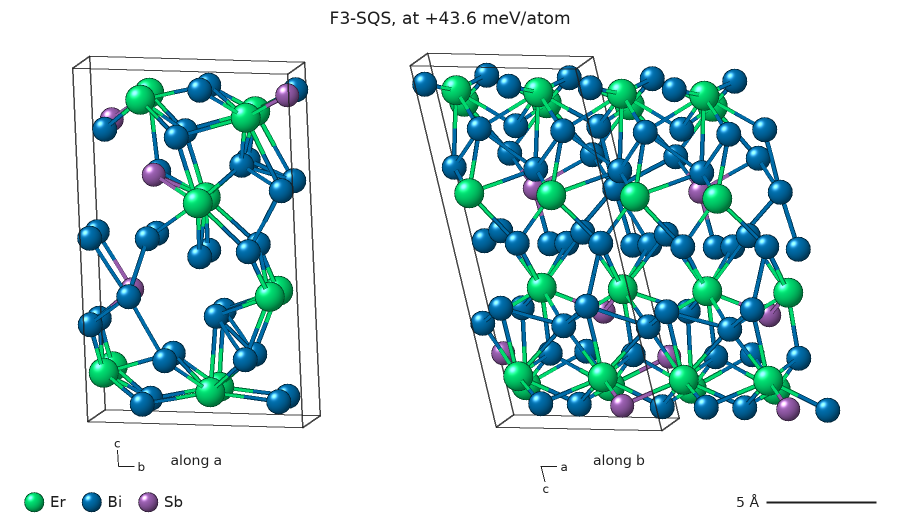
F3-SQS, at +43.6 meV/atom, seen along a (left) and along b (right), with its conventional cell outlined.

## Competing phases

59 phases of these elements were relaxed in the same potential. They are known or predicted structures, some with an element swapped. The lowest mixture of them with the composition Er3Bi8Sb, by shares of the atoms, with formation energies in eV per atom:
0.5000 of Er3Bi2Sb (P-3m1), -1.0369
0.5000 of Bi (R-3m), 0.0000
The mixture's formation energy is -0.5185 and that of the lowest state of Er3Bi8Sb is -0.4633 eV per atom, so the crystal lies 55.1 meV/atom above the mixture at 0 K, without zero-point energy. At 0 K in this potential, Er3Bi8Sb is unstable against decomposition into Er3Bi2Sb and Bi. A competing phase that the list lacks would raise that height.

Other phases, with the space group that each started in, its formation energy in eV per atom and its height in meV per atom above that mixture's plane, which isn't unique, as the mixture has fewer phases than elements:
Er3BiSb2 (P-3m1) -1.140, 0
Er5BiSb4 (R-3m) -1.181, +1
Er6BiSb5 (C2/m) -1.191, +1
ErBi (Fm-3m) -0.932, +1
ErSb (Fm-3m) -1.242, +2
Bi (R-3m) 0.028, +28
Bi11Sb (Cm) 0.003, +55
Bi9Sb (Cm) 0.004, +66
Bi7Sb (Cm) 0.004, +82
Bi5Sb (C2/m) 0.005, +108
Bi13Sb3 (Pm) 0.007, +124
Bi3Sb (R3m) 0.009, +164
Bi7Sb3 (R3m) 0.012, +198
Bi2Sb (Cc) 0.010, +217
ErSb2 (Cmce) -0.819, +217
Er4Sb3 (I-43d) -1.097, +236
Bi5Sb3 (Cm) 0.011, +244
Er8Bi3Sb3 (C2) -0.943, +257
Bi3Sb2 (Cm) 0.011, +259
Er2Sb5 (P21/m) -0.710, +267
Bi7Sb5 (Cm) 0.011, +270
Er4Bi3 (I-43d) -0.789, +277
BiSb (R3m) 0.011, +321
Bi5Sb7 (Cm) 0.010, +372
Bi2Sb3 (Cm) 0.010, +382
Er5Sb3 (P63/mcm) -0.987, +412
Er5Sb3 (Pnma) -0.986, +414
Er5Bi2Sb (Pnma) -0.823, +421
BiSb2 (Cm) 0.010, +424
Er5Bi3 (Pnma) -0.723, +443
Er5Bi3 (Pnma) -0.718, +449
Er5Bi3 (P63/mcm) -0.704, +463
BiSb3 (R-3m) 0.007, +473
BiSb3 (Pmm2) 0.017, +483
BiSb5 (Cc) 0.006, +523
BiSb7 (Pm) 0.005, +549
BiSb9 (Cm) 0.004, +563
BiSb11 (Cm) 0.004, +573
BiSb15 (P1) 0.003, +585
Er2Sb (P4/nmm) -0.866, +586
Er2Sb (I4/mmm) -0.853, +599
Sb (R-3m) 0.000, +621
Er2Bi (P4/nmm) -0.622, +623
Er2Bi (I4/mmm) -0.606, +638
Sb (Pm-3m) 0.031, +652
Sb (Pmma) 0.031, +652
Er7Sb3 (I4/mcm) -0.769, +724
Er5Sb2 (Cmcm) -0.717, +794
Er5Bi2 (Cmcm) -0.516, +818
Er3Sb (P42/n) -0.646, +909
Er (P63/mmc) 0.000, +1867
Er (R-3m) 0.012, +1878
Er (P63/mmc) 0.019, +1886
Er (Fm-3m) 0.038, +1905

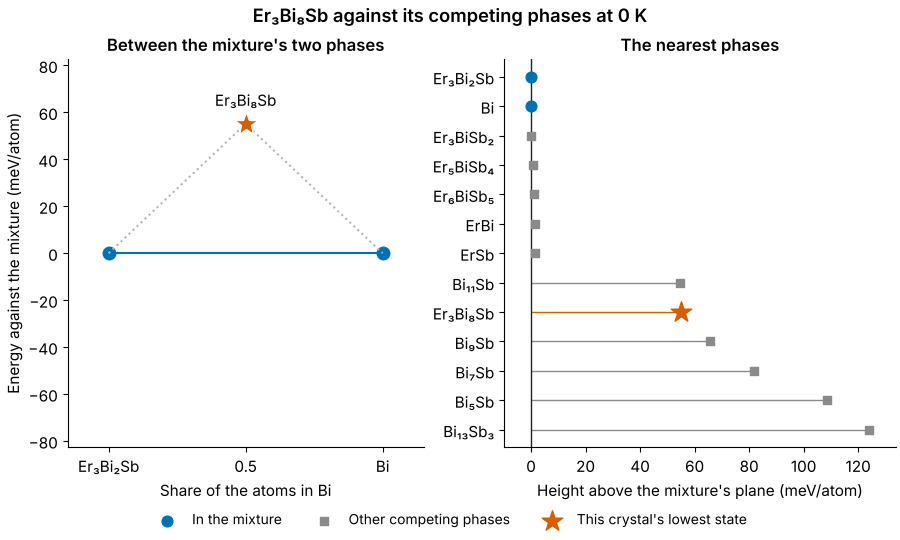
At 0 K the lowest state of Er3Bi8Sb lies 55.1 meV/atom above the lowest mixture of the competing phases that were tried, which by shares of the atoms is 50% Er3Bi2Sb and 50% Bi. On the right, the lowest form of each nearby phase is set against a plane through the mixture's energies. With fewer phases than elements that plane isn't unique, so the other phases' heights depend on its choice.

## The polymorphs against temperature

A polymorph is one ordered structure, or one framework with all its orderings, and states of nearly the same structure count as one. Its free energy is its static energy, with the free energy of its own orderings if it has any, plus harmonic vibrations, which for a framework are interpolated between those of up to three orderings. The symmetry copies of a framework's lowest ordering don't count as entropy in it. Polymorphs don't mix: at each temperature the crystal takes the one of lowest free energy. The harmonic estimate flatters floppy frameworks, above all when hot, and knows nothing of melting. Orderings are worked out for only a few frameworks at most, so any other polymorph has no entropy of mixing, and its free energy is an upper bound.

The polymorphs in order of free energy at 300 K, with the space group (at a tolerance of its own, so it can differ from the other tables') and the volume in Å³/atom of the lowest state, and the energy in meV per atom above the products: static, and then the free energy at 100, 300, 600 and 900 K:
F1, Cm, 30.13: +55.1; +53.0, +49.2, +40.5, +30.4 (orderings of one framework)
F3, Pm, 30.02: +67.2; +64.7, +60.5, +52.3, +43.1 (orderings of one framework)
F2, Cm, 30.14: +66.0; +64.1, +60.8, +54.1, +46.5 (orderings of one framework)
S15, P1, 30.21: +68.6; +66.2, +62.5, +56.6, +50.7
S35, P1, 29.98: +70.0; +67.5, +63.6, +57.3, +50.8
S46, P1, 30.23: +70.6; +68.7, +65.8, +60.6, +54.5 (vibrations borrowed from the most alike state)
S147, Cm, 30.32: +73.7; +71.3, +67.5, +61.5, +55.5 (vibrations borrowed from the most alike state)
S106, P1, 30.04: +72.3; +70.5, +67.8, +61.8, +55.2 (vibrations borrowed from the most alike state)
S244, P1, 30.24: +76.9; +73.7, +68.2, +59.8, +51.3 (vibrations borrowed from the most alike state)
S256, Cm, 29.96: +76.7; +73.8, +68.4, +59.9, +51.4 (its lowest state is S238)
S173, P1, 30.11: +74.5; +72.2, +68.5, +62.6, +56.7 (vibrations borrowed from the most alike state)
S189, P1, 30.19: +75.3; +72.9, +69.0, +63.0, +56.9 (vibrations borrowed from the most alike state)
S188, Cm, 30.39: +75.2; +72.9, +69.2, +63.3, +57.4 (vibrations borrowed from the most alike state)
S194, P1, 30.14: +75.5; +73.1, +69.3, +63.2, +57.1 (vibrations borrowed from the most alike state)
S457, P1, 30.23: +80.8; +77.6, +72.1, +63.7, +55.2 (vibrations borrowed from the most alike state)
S707, Cm, 29.04: +85.0; +81.1, +74.8, +64.8, +54.8

Would Er3Bi8Sb split into other compounds? At each temperature in K, its lowest polymorph, that polymorph's free energy in meV per atom above the products', so that it splits where this is positive, and the reaction:
0 (static): S1, +55.1; Er3Bi8Sb → Er3Bi2Sb + 6 Bi
100: F1, +53.0; Er3Bi8Sb → 6 Bi + Er3Bi2Sb
200: F1, +51.3; Er3Bi8Sb → 6 Bi + Er3Bi2Sb
300: F1, +49.2; Er3Bi8Sb → 6 Bi + Er3Bi2Sb
450: F1, +45.2; Er3Bi8Sb → 6 Bi + Er3Bi2Sb
600: F1, +40.5; Er3Bi8Sb → 6 Bi + Er3Bi2Sb
750: F1, +35.5; Er3Bi8Sb → 6 Bi + Er3Bi2Sb
900: F1, +30.4; Er3Bi8Sb → 6 Bi + Er3Bi2Sb

In this potential, at 100, 200, 300, 450, 600, 750 and 900 K Er3Bi8Sb is unstable, and would split into Bi and Er3Bi2Sb. The products are the lowest mixture of the competing phases at each temperature, as ordered harmonic solids or ideal gases at 1 bar. There are no liquids, so a temperature at which a gas appears is rough. They form no solid solutions, which flatters a hot crystal. Nothing here says how fast it would split. Among the products at 0 K, Er3Bi2Sb came from a known structure with an element swapped.

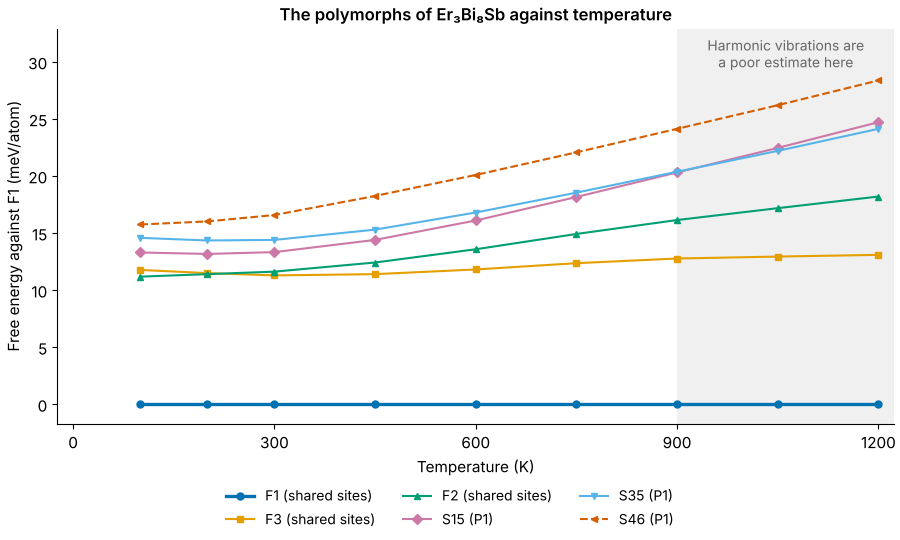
The free energies of the 6 polymorphs that come nearest to the lowest at some temperature up to 900 K, each with harmonic vibrations and any orderings of its own. The lowest is F1 from 100 to 900 K. The next is F3 at 300 K, 11.3 meV/atom higher, and F3 at 900 K, 12.8 meV/atom higher. Dashed lines are rough: S46 has a like state's vibrations.

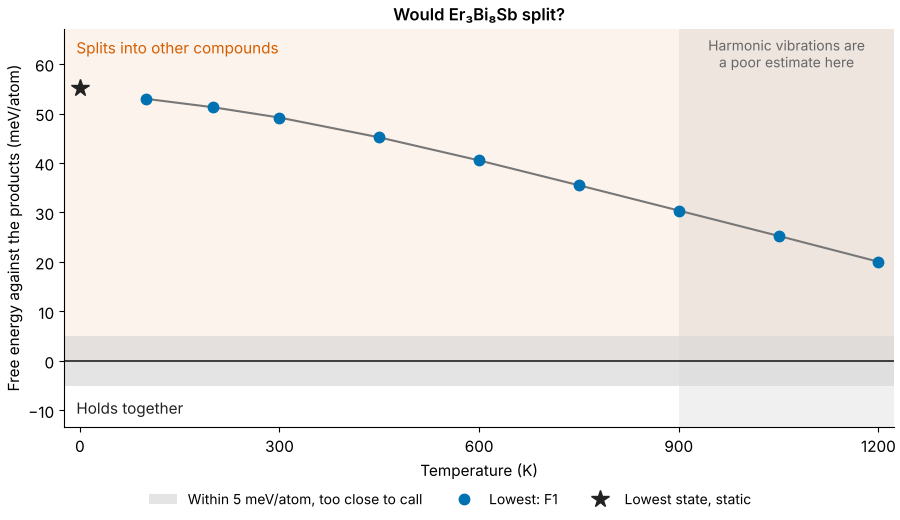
The free energy of the lowest polymorph against the lowest products at each temperature, in the learned potential with harmonic vibrations on both sides. It lies at +49.2 meV/atom at 300 K and +30.4 at 900 K. The products are Bi and Er3Bi2Sb at 300 K, and the same at 900 K. They form no solid solutions, and nothing is allowed to melt.
